# Carrier masses and polarons: CaCu5P4O16, polymorph F2

The bands are VASP's, in r²SCAN, with a Hubbard U where the polymorph has one.

The nominal charges in CaCu5P4O16 are Ca +2, Cu +2, P +5 and O -2.

## Carrier masses and polarons of CaCu5P4O16 (F2)

The values are those of one ordering, F2-1, which stands for 53% of the polymorph at 300 K. The other orderings are left out, and so is the scattering by disorder.

### The bands

The cell, in Å, is the one relaxed in r²SCAN+rVV10, with 52 atoms. Tensors below are in its Cartesian frame, directions in square brackets are the nearest short multiples of its vectors, within 8°, and k-points are fractions of its reciprocal vectors.

```
    4.7999     0.0086    -0.0017
   -1.9199     5.0520     0.0105
   -0.7013    -1.7521    24.0377
```

The density was found in r²SCAN+U without spin–orbit coupling, in VASP, with plane waves to 500 eV on a 6×5×2 mesh. rVV10, which serves the forces, is left out. U − J is 3.3 eV on Cu d, as fixed by matching HSE06's moment in this compound. The moments were started opposed, as in the lowest of the calculated orders, and the cell ended with 0.0 μB. That state is kept at every temperature.

VASP printed these iterations, with the energy, its change and the residuals:

```
       N       E                     dE             d eps       ncg     rms          rms(c)
DAV:   1     0.120110190987E+05    0.12011E+05   -0.20793E+05 40815   0.262E+03
DAV:   2     0.237769693796E+04   -0.96333E+04   -0.91014E+04 42315   0.114E+03
DAV:   3    -0.136060848207E+03   -0.25138E+04   -0.23038E+04 60240   0.726E+02
DAV:   4    -0.598979794964E+03   -0.46292E+03   -0.42777E+03 68550   0.402E+02
DAV:   5    -0.655395534443E+03   -0.56416E+02   -0.54817E+02 69105   0.161E+02
DAV:   6    -0.662230377199E+03   -0.68348E+01   -0.67060E+01 69120   0.472E+01    0.514E+01
DAV:   7    -0.498813871237E+03    0.16342E+03   -0.20537E+02 58785   0.148E+02    0.400E+01
DAV:   8    -0.490676891452E+03    0.81370E+01   -0.10758E+02 62475   0.106E+02    0.315E+01
DAV:   9    -0.483023289206E+03    0.76536E+01   -0.37349E+01 65115   0.679E+01    0.192E+01
DAV:  10    -0.485268865523E+03   -0.22456E+01   -0.77270E+00 66120   0.298E+01    0.156E+01
DAV:  11    -0.486630056336E+03   -0.13612E+01   -0.30045E+00 67845   0.325E+01    0.919E+00
DAV:  12    -0.486917179322E+03   -0.28712E+00   -0.28940E+00 66900   0.315E+01    0.459E+00
DAV:  13    -0.487176033181E+03   -0.25885E+00   -0.10471E+00 62385   0.186E+01    0.128E+00
DAV:  14    -0.487213742229E+03   -0.37709E-01   -0.15146E-01 66435   0.523E+00    0.677E-01
DAV:  15    -0.487212797282E+03    0.94495E-03   -0.30988E-02 66240   0.228E+00    0.432E-01
DAV:  16    -0.487210328726E+03    0.24686E-02   -0.11661E-02 63585   0.174E+00    0.245E-01
DAV:  17    -0.487210140229E+03    0.18850E-03   -0.42683E-03 61740   0.854E-01    0.138E-01
DAV:  18    -0.487209391461E+03    0.74877E-03   -0.34726E-04 29850   0.486E-01    0.719E-02
DAV:  19    -0.487209432486E+03   -0.41025E-04   -0.25022E-03 57735   0.330E-01    0.572E-02
DAV:  20    -0.487209443862E+03   -0.11376E-04   -0.36409E-04 32280   0.252E-01    0.439E-02
DAV:  21    -0.487209483541E+03   -0.39679E-04   -0.59712E-05 25920   0.314E-01    0.224E-02
DAV:  22    -0.487209543174E+03   -0.59633E-04   -0.18348E-04 28320   0.188E-01    0.149E-02
DAV:  23    -0.487209567090E+03   -0.23916E-04   -0.29391E-04 31095   0.151E-01    0.128E-02
DAV:  24    -0.487209564839E+03    0.22509E-05   -0.93298E-05 26370   0.124E-01
   1 F= -.48720956E+03 E0= -.48720956E+03  d E =-.109412E-27  mag=     0.0000
```

Transport needs the bands' slopes within a few kT of each edge, which a uniform mesh smooths over where a valley is narrow. So the levels were found on a 10×8×2 mesh. No band bends sharply enough near an edge to need a finer spacing there. The mesh has 84 distinct k-points. 40 valence and 10 conduction levels come within 1.2 eV of the edges, and BoltzTraP2 fitted each by a Fourier series that reaches 89 Å in real space. The density, the levels and the fit took 4586 s on 60 CPUs (AMD EPYC).

These are the levels in eV that VASP returned at those k-points, beginning with the nearest to either edge. V1 is the highest valence level and C1 the lowest conduction level.

| k | V3 | V2 | V1 | C1 | C2 | C3 |
| --- | --- | --- | --- | --- | --- | --- |
| (0.5, 0, 0) | 3.5291 | 3.7370 | 3.7376 | 6.4327 | 6.4333 | 6.4564 |
| (0.5, 0, 0.5) | 3.5291 | 3.7370 | 3.7376 | 6.4329 | 6.4335 | 6.4562 |
| (0, 0, 0) | 3.2581 | 3.3458 | 3.3461 | 6.3565 | 6.3581 | 6.3955 |
| (0, 0, 0.5) | 3.2583 | 3.3458 | 3.3461 | 6.3566 | 6.3582 | 6.3955 |
| (0.1, −0.125, 0) | 3.2544 | 3.3332 | 3.3333 | 6.3668 | 6.3683 | 6.4075 |
| (0.1, −0.125, 0.5) | 3.2535 | 3.3332 | 3.3333 | 6.3669 | 6.3684 | 6.4074 |
| (0.1, 0, 0) | 3.2686 | 3.3447 | 3.3449 | 6.3672 | 6.3687 | 6.4069 |
| (0.1, 0, 0.5) | 3.2684 | 3.3441 | 3.3443 | 6.3672 | 6.3687 | 6.4068 |
| (0, 0.125, 0) | 3.2628 | 3.3207 | 3.3210 | 6.3673 | 6.3688 | 6.4015 |
| (0, 0.125, 0.5) | 3.2627 | 3.3201 | 3.3204 | 6.3673 | 6.3688 | 6.4015 |
| (0.5, 0.125, 0) | 3.5088 | 3.7148 | 3.7154 | 6.4327 | 6.4332 | 6.4510 |
| (0.5, 0.125, 0.5) | 3.5087 | 3.7147 | 3.7154 | 6.4330 | 6.4336 | 6.4505 |
| (0.2, −0.125, 0.5) | 3.2955 | 3.3599 | 3.3605 | 6.3820 | 6.3835 | 6.4283 |
| (0.2, −0.125, 0) | 3.2976 | 3.3597 | 3.3604 | 6.3821 | 6.3835 | 6.4282 |
| (0.1, −0.25, 0) | 3.2393 | 3.2738 | 3.2741 | 6.3825 | 6.3839 | 6.4133 |
| (0.1, −0.25, 0.5) | 3.2390 | 3.2736 | 3.2739 | 6.3825 | 6.3839 | 6.4133 |
| (0.1, 0.125, 0.5) | 3.2970 | 3.3127 | 3.3133 | 6.3851 | 6.3865 | 6.4128 |
| (0.1, 0.125, 0) | 3.2972 | 3.3131 | 3.3137 | 6.3852 | 6.3865 | 6.4127 |
| (0, 0.25, 0.5) | 3.2667 | 3.2878 | 3.2893 | 6.3854 | 6.3868 | 6.4082 |
| (0, 0.25, 0) | 3.2666 | 3.2881 | 3.2895 | 6.3855 | 6.3868 | 6.4081 |
| (0.2, −0.25, 0) | 3.2580 | 3.3093 | 3.3097 | 6.3905 | 6.3919 | 6.4349 |
| (0.2, −0.25, 0.5) | 3.2565 | 3.3096 | 3.3100 | 6.3905 | 6.3919 | 6.4349 |
| (0.2, 0, 0) | 3.3169 | 3.3725 | 3.3742 | 6.3923 | 6.3936 | 6.4231 |
| (0.2, 0, 0.5) | 3.3163 | 3.3724 | 3.3741 | 6.3923 | 6.3936 | 6.4230 |
| (0, 0.375, 0.5) | 3.2406 | 3.3041 | 3.3060 | 6.3945 | 6.3955 | 6.4042 |
| (0, 0.375, 0) | 3.2404 | 3.3039 | 3.3059 | 6.3948 | 6.3959 | 6.4038 |
| (0, 0.5, 0.5) | 3.2378 | 3.3127 | 3.3146 | 6.3953 | 6.3958 | 6.4006 |
| (0.1, −0.375, 0.5) | 3.2269 | 3.2458 | 3.2467 | 6.3956 | 6.3967 | 6.4122 |
| (0.1, −0.375, 0) | 3.2260 | 3.2464 | 3.2473 | 6.3959 | 6.3971 | 6.4118 |
| (0, 0.5, 0) | 3.2393 | 3.3121 | 3.3140 | 6.3960 | 6.3966 | 6.3998 |
| (0.1, 0.5, 0.5) | 3.2309 | 3.2753 | 3.2773 | 6.4003 | 6.4007 | 6.4073 |
| (0.1, 0.25, 0) | 3.2608 | 3.3211 | 3.3232 | 6.4008 | 6.4020 | 6.4130 |
| (0.1, 0.25, 0.5) | 3.2617 | 3.3211 | 3.3233 | 6.4009 | 6.4020 | 6.4130 |
| (0.1, 0.5, 0) | 3.2313 | 3.2749 | 3.2769 | 6.4012 | 6.4017 | 6.4063 |
| (0.1, 0.375, 0.5) | 3.2419 | 3.3095 | 3.3116 | 6.4034 | 6.4037 | 6.4078 |
| (0.3, −0.25, 0.5) | 3.3115 | 3.4130 | 3.4142 | 6.4035 | 6.4049 | 6.4494 |
| (0.3, −0.25, 0) | 3.3143 | 3.4128 | 3.4140 | 6.4038 | 6.4052 | 6.4488 |
| (0.1, 0.375, 0) | 3.2421 | 3.3092 | 3.3113 | 6.4039 | 6.4043 | 6.4073 |
| (0.3, −0.125, 0.5) | 3.3315 | 3.4880 | 3.4892 | 6.4048 | 6.4060 | 6.4351 |
| (0.2, −0.375, 0.5) | 3.2060 | 3.2370 | 3.2371 | 6.4050 | 6.4063 | 6.4323 |
| (0.3, −0.125, 0) | 3.3315 | 3.4880 | 3.4892 | 6.4050 | 6.4063 | 6.4344 |
| (0.2, −0.375, 0) | 3.2060 | 3.2377 | 3.2378 | 6.4053 | 6.4065 | 6.4321 |
| (0.4, 0, 0) | 3.4837 | 3.6827 | 3.6835 | 6.4303 | 6.4309 | 6.4474 |
| (0.4, 0, 0.5) | 3.4838 | 3.6826 | 3.6834 | 6.4305 | 6.4311 | 6.4472 |
| (0.2, 0.125, 0) | 3.2912 | 3.3887 | 3.3907 | 6.4117 | 6.4128 | 6.4233 |
| (0.2, 0.125, 0.5) | 3.2927 | 3.3886 | 3.3906 | 6.4117 | 6.4128 | 6.4233 |
| (0.2, 0.5, 0.5) | 3.2092 | 3.2416 | 3.2420 | 6.4133 | 6.4140 | 6.4241 |
| (0.2, 0.5, 0) | 3.2084 | 3.2421 | 3.2425 | 6.4141 | 6.4149 | 6.4231 |
| (0.3, −0.375, 0.5) | 3.2704 | 3.3273 | 3.3287 | 6.4144 | 6.4157 | 6.4547 |
| (0.3, −0.375, 0) | 3.2743 | 3.3272 | 3.3286 | 6.4145 | 6.4158 | 6.4553 |
| (0.2, 0.375, 0.5) | 3.2420 | 3.2989 | 3.3012 | 6.4151 | 6.4154 | 6.4227 |
| (0.2, 0.375, 0) | 3.2414 | 3.2990 | 3.3013 | 6.4154 | 6.4158 | 6.4223 |
| (0.2, 0.25, 0) | 3.2620 | 3.3640 | 3.3662 | 6.4193 | 6.4197 | 6.4231 |
| (0.4, −0.25, 0.5) | 3.4065 | 3.5663 | 3.5672 | 6.4193 | 6.4204 | 6.4446 |
| (0.2, 0.25, 0.5) | 3.2631 | 3.3639 | 3.3661 | 6.4197 | 6.4202 | 6.4225 |
| (0.3, 0, 0) | 3.3709 | 3.5364 | 3.5376 | 6.4197 | 6.4204 | 6.4311 |
| (0.4, −0.25, 0) | 3.4068 | 3.5663 | 3.5673 | 6.4198 | 6.4211 | 6.4435 |
| (0.3, 0, 0.5) | 3.3714 | 3.5364 | 3.5376 | 6.4199 | 6.4206 | 6.4310 |
| (0.4, −0.375, 0.5) | 3.3783 | 3.4716 | 3.4727 | 6.4209 | 6.4222 | 6.4533 |
| (0.4, −0.375, 0) | 3.3790 | 3.4717 | 3.4728 | 6.4215 | 6.4229 | 6.4522 |
| (0.3, 0.5, 0.5) | 3.2620 | 3.3286 | 3.3299 | 6.4256 | 6.4266 | 6.4464 |
| (0.3, 0.5, 0) | 3.2640 | 3.3290 | 3.3302 | 6.4257 | 6.4267 | 6.4468 |
| (0.4, 0.125, 0) | 3.4745 | 3.6675 | 3.6683 | 6.4327 | 6.4332 | 6.4527 |
| (0.4, 0.125, 0.5) | 3.4744 | 3.6675 | 3.6683 | 6.4328 | 6.4334 | 6.4524 |
| (0.4, −0.125, 0) | 3.4518 | 3.6472 | 3.6480 | 6.4265 | 6.4268 | 6.4379 |
| (0.4, −0.125, 0.5) | 3.4519 | 3.6472 | 3.6480 | 6.4265 | 6.4267 | 6.4381 |
| (0.5, 0.5, 0.5) | 3.4232 | 3.4974 | 3.4985 | 6.4274 | 6.4286 | 6.4540 |
| (0.5, 0.5, 0) | 3.4236 | 3.4974 | 3.4985 | 6.4282 | 6.4295 | 6.4525 |
| (0.3, 0.125, 0) | 3.3774 | 3.5360 | 3.5373 | 6.4283 | 6.4288 | 6.4380 |
| (0.3, 0.25, 0) | 3.3326 | 3.4849 | 3.4864 | 6.4283 | 6.4288 | 6.4409 |
| (0.3, 0.125, 0.5) | 3.3775 | 3.5360 | 3.5373 | 6.4284 | 6.4290 | 6.4378 |
| (0.4, 0.5, 0.5) | 3.3738 | 3.4491 | 3.4503 | 6.4284 | 6.4296 | 6.4549 |
| (0.3, 0.25, 0.5) | 3.3325 | 3.4849 | 3.4864 | 6.4285 | 6.4291 | 6.4406 |
| (0.4, 0.5, 0) | 3.3748 | 3.4492 | 3.4503 | 6.4287 | 6.4299 | 6.4551 |
| (0.5, 0.375, 0.5) | 3.4331 | 3.5541 | 3.5551 | 6.4293 | 6.4305 | 6.4518 |
| (0.5, 0.375, 0) | 3.4335 | 3.5541 | 3.5551 | 6.4298 | 6.4310 | 6.4512 |
| (0.3, 0.375, 0) | 3.2816 | 3.4057 | 3.4071 | 6.4307 | 6.4308 | 6.4379 |
| (0.3, 0.375, 0.5) | 3.2806 | 3.4056 | 3.4070 | 6.4309 | 6.4310 | 6.4377 |
| (0.5, 0.25, 0) | 3.4655 | 3.6481 | 3.6489 | 6.4342 | 6.4345 | 6.4450 |
| (0.5, 0.25, 0.5) | 3.4655 | 3.6482 | 3.6490 | 6.4350 | 6.4353 | 6.4439 |
| (0.4, 0.25, 0) | 3.4292 | 3.6108 | 3.6117 | 6.4357 | 6.4363 | 6.4481 |
| (0.4, 0.25, 0.5) | 3.4291 | 3.6108 | 3.6117 | 6.4362 | 6.4368 | 6.4473 |
| (0.4, 0.375, 0) | 3.3898 | 3.5256 | 3.5267 | 6.4363 | 6.4370 | 6.4498 |
| (0.4, 0.375, 0.5) | 3.3891 | 3.5256 | 3.5266 | 6.4368 | 6.4377 | 6.4484 |

BoltzTraP2 returned 3.7375 eV for the valence band's top and 6.3565 eV for the conduction band's bottom. Their difference is a gap of 2.619 eV, against 0.992 eV in the run that relaxed the cell, which had rVV10 and other settings, and no Hubbard term. The gap is left as it is, with no hybrid's correction.

A series can swing between its points, so 40 further k-points beside the edges were calculated and kept out of the fit:

| k | V1 calculated | V1 fitted | C1 calculated | C1 fitted |
| --- | --- | --- | --- | --- |
| (0.007, −0.004, 0.021) | 3.3462 | 3.3462 | 6.3566 | 6.3565 |
| (0.005, 0.02, −0.056) | 3.3453 | 3.3455 | 6.3570 | 6.3570 |
| (−0.019, 0.012, 0.141) | 3.3461 | 3.3465 | 6.3569 | 6.3568 |
| (−0.035, 0.051, −0.113) | 3.3434 | 3.3448 | 6.3582 | 6.3582 |
| (0.007, −0.004, −0.479) | 3.3461 | 3.3461 | 6.3566 | 6.3566 |
| (0.005, 0.02, 0.444) | 3.3452 | 3.3455 | 6.3570 | 6.3570 |
| (−0.019, 0.012, −0.359) | 3.3460 | 3.3465 | 6.3569 | 6.3569 |
| (−0.035, 0.051, 0.387) | 3.3433 | 3.3447 | 6.3582 | 6.3583 |
| (0.007, 0.121, 0.021) | 3.3217 | 3.3212 | 6.3675 | 6.3675 |
| (0.005, 0.145, −0.056) | 3.3135 | 3.3126 | 6.3709 | 6.3708 |
| (−0.019, 0.137, 0.141) | 3.3181 | 3.3189 | 6.3674 | 6.3675 |
| (−0.035, 0.176, −0.113) | 3.3035 | 3.3043 | 6.3723 | 6.3723 |
| (0.107, −0.129, 0.021) | 3.3334 | 3.3329 | 6.3677 | 6.3677 |
| (0.105, −0.105, −0.056) | 3.3400 | 3.3393 | 6.3659 | 6.3660 |
| (0.081, −0.113, 0.141) | 3.3339 | 3.3352 | 6.3644 | 6.3644 |
| (0.065, −0.074, −0.113) | 3.3419 | 3.3435 | 6.3607 | 6.3607 |
| (0.107, −0.129, −0.479) | 3.3334 | 3.3329 | 6.3678 | 6.3678 |
| (0.105, −0.105, 0.444) | 3.3401 | 3.3393 | 6.3660 | 6.3661 |
| (0.081, −0.113, −0.359) | 3.3339 | 3.3352 | 6.3644 | 6.3644 |
| (0.065, −0.074, 0.387) | 3.3419 | 3.3434 | 6.3607 | 6.3608 |
| (0.407, −0.004, 0.021) | 3.6905 | 3.6904 | 6.4305 | 6.4305 |
| (0.405, 0.02, −0.056) | 3.6895 | 3.6894 | 6.4310 | 6.4310 |
| (0.381, 0.012, 0.141) | 3.6624 | 3.6628 | 6.4296 | 6.4299 |
| (0.365, 0.051, −0.113) | 3.6419 | 3.6423 | 6.4302 | 6.4303 |
| (−0.493, −0.004, 0.021) | 3.7373 | 3.7373 | 6.4327 | 6.4327 |
| (−0.495, 0.02, −0.056) | 3.7369 | 3.7369 | 6.4327 | 6.4326 |
| (0.481, 0.012, 0.141) | 3.7355 | 3.7355 | 6.4327 | 6.4327 |
| (0.465, 0.051, −0.113) | 3.7279 | 3.7280 | 6.4328 | 6.4327 |
| (−0.493, −0.004, −0.479) | 3.7373 | 3.7373 | 6.4329 | 6.4329 |
| (−0.495, 0.02, 0.444) | 3.7368 | 3.7369 | 6.4329 | 6.4328 |
| (0.481, 0.012, −0.359) | 3.7355 | 3.7355 | 6.4329 | 6.4328 |
| (0.465, 0.051, 0.387) | 3.7279 | 3.7279 | 6.4330 | 6.4328 |
| (−0.493, 0.121, 0.021) | 3.7158 | 3.7158 | 6.4325 | 6.4325 |
| (−0.495, 0.145, −0.056) | 3.7071 | 3.7070 | 6.4326 | 6.4330 |
| (0.481, 0.137, 0.141) | 3.7106 | 3.7105 | 6.4334 | 6.4333 |
| (0.465, 0.176, −0.113) | 3.6907 | 3.6904 | 6.4341 | 6.4344 |
| (−0.493, 0.121, −0.479) | 3.7158 | 3.7158 | 6.4327 | 6.4328 |
| (−0.495, 0.145, 0.444) | 3.7071 | 3.7070 | 6.4332 | 6.4333 |
| (0.481, 0.137, −0.359) | 3.7105 | 3.7105 | 6.4334 | 6.4335 |
| (0.465, 0.176, 0.387) | 3.6907 | 3.6904 | 6.4346 | 6.4347 |

Over all the bands, weighted by how near each level is to its edge, the root mean square miss is 0.2 meV. The series doesn't overshoot the calculated edges.

### Valleys and band edges

A valley is a minimum of a band's distance from the gap. Minima with a barrier of under 15 meV between them count as one valley, which is placed at a point of symmetry if it holds one, and its depth is that of its lowest point. These lie within 0.3 eV of their edge. Copies are those that symmetry makes, less any that are joined in that way, and more copies or bands hold more carriers at the same energy. Each band here holds one electron to a cell, since the two spins are counted apart.

| Carriers | k | Depth (eV) | Copies | Bands |
| --- | --- | --- | --- | --- |
| holes | (0.5, 0, 0.5) | 0.000 | 1 | 2 |
| holes | (0.5, 0, 0) | 0.208 | 1 | 2 |
| electrons | (0, 0, 0) | 0.000 | 1 | 2 |
| electrons | (0, 0, 0) | 0.039 | 1 | 2 |
| electrons | (0, 0, 0) | 0.114 | 1 | 2 |
| electrons | (0.5, 0.5, 0) | 0.166 | 1 | 2 |
| electrons | (0.5, 0.5, 0) | 0.213 | 1 | 2 |

The highest valence band is 0.50 eV wide among the calculated points, and the lowest conduction band 0.08 eV.

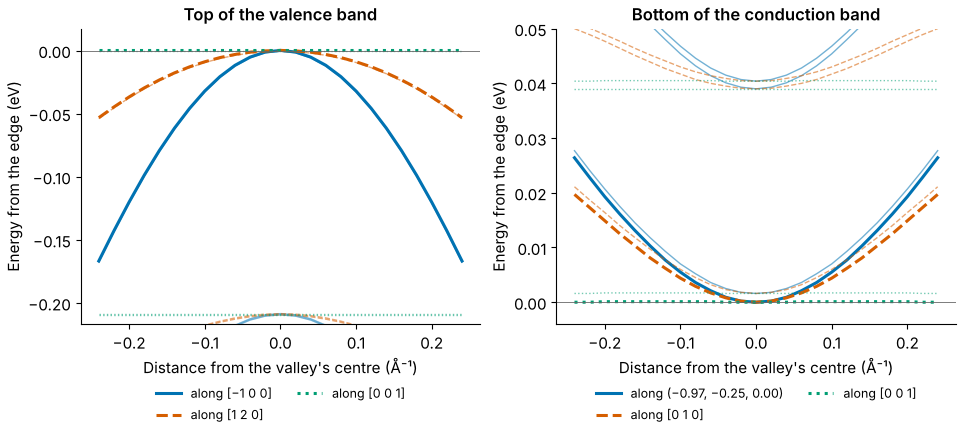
The interpolated bands of CaCu5P4O16 (F2) near each edge, in r²SCAN+U, along the three principal axes of that side's conductivity. Thick lines are the band at the edge, and thin ones any of the next three that come into view. The two panels have their own scales.

The band at the holes' edge, in eV from that edge, through k = (0.5, 0, 0.5):

| Distance (Å⁻¹) | Along [−1 0 0] | Along [1 2 0] | Along [0 0 1] |
| --- | --- | --- | --- |
| −0.24 | −0.1667 | −0.0532 | 0.0001 |
| −0.22 | −0.1428 | −0.0447 | 0.0001 |
| −0.20 | −0.1201 | −0.0368 | 0.0001 |
| −0.18 | −0.0988 | −0.0296 | 0.0001 |
| −0.16 | −0.0792 | −0.0233 | 0.0001 |
| −0.14 | −0.0615 | −0.0177 | 0.0001 |
| −0.12 | −0.0458 | −0.0129 | 0.0001 |
| −0.10 | −0.0321 | −0.0089 | 0.0001 |
| −0.08 | −0.0207 | −0.0056 | 0.0001 |
| −0.06 | −0.0117 | −0.0031 | 0.0001 |
| −0.04 | −0.0052 | −0.0013 | 0.0001 |
| −0.02 | −0.0012 | −0.0003 | 0.0001 |
| 0.00 | 0.0001 | 0.0001 | 0.0001 |
| 0.02 | −0.0012 | −0.0003 | 0.0001 |
| 0.04 | −0.0052 | −0.0013 | 0.0001 |
| 0.06 | −0.0117 | −0.0031 | 0.0001 |
| 0.08 | −0.0207 | −0.0056 | 0.0001 |
| 0.10 | −0.0321 | −0.0089 | 0.0001 |
| 0.12 | −0.0458 | −0.0129 | 0.0001 |
| 0.14 | −0.0615 | −0.0177 | 0.0001 |
| 0.16 | −0.0792 | −0.0233 | 0.0001 |
| 0.18 | −0.0988 | −0.0296 | 0.0001 |
| 0.20 | −0.1201 | −0.0368 | 0.0001 |
| 0.22 | −0.1428 | −0.0447 | 0.0001 |
| 0.24 | −0.1667 | −0.0532 | 0.0001 |

Its rise is its mean move away from the gap at ±0.04 Å⁻¹, and a parabola has m/mₑ = 3.81 eV Å² × k² over that rise. These masses are the fitted series' at this one point, and the next section's average over all the warm carriers.

| Along | Rise (meV) | Mass (mₑ) |
| --- | --- | --- |
| [−1 0 0] | 5.30 | 1.2 |
| [1 2 0] | 1.40 | 4.4 |
| [0 0 1] | 0.00 | flat |

The band at the electrons' edge, in eV from that edge, through k = (0, 0, 0):

| Distance (Å⁻¹) | Along (−0.97, −0.25, 0.00) | Along [0 1 0] | Along [0 0 1] |
| --- | --- | --- | --- |
| −0.24 | 0.0264 | 0.0197 | 0.0000 |
| −0.22 | 0.0228 | 0.0173 | 0.0000 |
| −0.20 | 0.0193 | 0.0149 | 0.0001 |
| −0.18 | 0.0161 | 0.0125 | 0.0001 |
| −0.16 | 0.0131 | 0.0103 | 0.0001 |
| −0.14 | 0.0103 | 0.0081 | 0.0001 |
| −0.12 | 0.0077 | 0.0062 | 0.0001 |
| −0.10 | 0.0055 | 0.0044 | 0.0001 |
| −0.08 | 0.0036 | 0.0029 | 0.0001 |
| −0.06 | 0.0021 | 0.0017 | 0.0001 |
| −0.04 | 0.0009 | 0.0008 | 0.0000 |
| −0.02 | 0.0002 | 0.0002 | 0.0000 |
| 0.00 | 0.0000 | 0.0000 | 0.0000 |
| 0.02 | 0.0002 | 0.0002 | 0.0000 |
| 0.04 | 0.0009 | 0.0008 | 0.0000 |
| 0.06 | 0.0021 | 0.0017 | 0.0001 |
| 0.08 | 0.0036 | 0.0029 | 0.0001 |
| 0.10 | 0.0055 | 0.0044 | 0.0001 |
| 0.12 | 0.0077 | 0.0062 | 0.0001 |
| 0.14 | 0.0103 | 0.0081 | 0.0001 |
| 0.16 | 0.0131 | 0.0103 | 0.0001 |
| 0.18 | 0.0161 | 0.0125 | 0.0001 |
| 0.20 | 0.0193 | 0.0149 | 0.0001 |
| 0.22 | 0.0228 | 0.0173 | 0.0000 |
| 0.24 | 0.0264 | 0.0197 | 0.0000 |

Its rises and masses are found in the same way.

| Along | Rise (meV) | Mass (mₑ) |
| --- | --- | --- |
| (−0.97, −0.25, 0.00) | 0.90 | 6.8 |
| [0 1 0] | 0.80 | 7.6 |
| [0 0 1] | 0.00 | flat |

### Effective masses

The mass that counts for conduction averages over every valley and band that the carriers occupy. With one time τ between collisions, σ = ne²τ/m, so the calculated σ/τ and n give the tensor 1/m without any knowledge of τ.

For holes at 300 K, BoltzTraP2 returned these densities and conductivities, with σ/τ in 10¹⁶ S/(m s):

| Fermi level into the band (eV) | Holes per cm³ | xx | xy | xz | yy | yz | zz |
| --- | --- | --- | --- | --- | --- | --- | --- |
| −0.230 | 1.35×10¹⁶ | 0.0314 | −0.0011 | 0.0000 | 0.0093 | 0.0000 | 0.0000 |
| −0.210 | 2.92×10¹⁶ | 0.0682 | −0.0024 | 0.0000 | 0.0201 | 0.0000 | 0.0000 |
| −0.190 | 6.34×10¹⁶ | 0.1477 | −0.0052 | −0.0001 | 0.0436 | 0.0001 | 0.0000 |
| −0.170 | 1.37×10¹⁷ | 0.3200 | −0.0113 | −0.0001 | 0.0946 | 0.0002 | 0.0000 |
| −0.150 | 2.97×10¹⁷ | 0.6932 | −0.0245 | −0.0003 | 0.2048 | 0.0004 | 0.0000 |
| −0.130 | 6.44×10¹⁷ | 1.4999 | −0.0529 | −0.0006 | 0.4432 | 0.0009 | 0.0000 |
| −0.110 | 1.39×10¹⁸ | 3.2387 | −0.1142 | −0.0014 | 0.9570 | 0.0019 | 0.0000 |
| −0.090 | 2.99×10¹⁸ | 6.9627 | −0.2450 | −0.0029 | 2.0578 | 0.0041 | 0.0000 |
| −0.070 | 6.37×10¹⁸ | 14.8309 | −0.5199 | −0.0062 | 4.3847 | 0.0087 | 0.0000 |
| −0.050 | 1.33×10¹⁹ | 31.0022 | −1.0781 | −0.0130 | 9.1718 | 0.0182 | 0.0001 |
| −0.030 | 2.69×10¹⁹ | 62.5275 | −2.1397 | −0.0262 | 18.5216 | 0.0367 | 0.0002 |
| −0.010 | 5.12×10¹⁹ | 118.6790 | −3.9391 | −0.0496 | 35.2265 | 0.0698 | 0.0003 |
| +0.010 | 8.97×10¹⁹ | 206.5780 | −6.5053 | −0.0856 | 61.4802 | 0.1217 | 0.0005 |

Between those rows, the 1.0×10¹⁷ holes per cm³ of a net doping of 10¹⁷ have this σ/τ, in the same unit:

```
    0.2330    -0.0082    -0.0001
   -0.0082     0.0689     0.0001
   -0.0001     0.0001     0.0000
```

Dividing by ne²/mₑ = 0.2818, also in that unit, gives 1/m in 1/mₑ:

```
    0.827    -0.029     0.000
   -0.029     0.244     0.000
    0.000     0.000     0.000
```

Its principal masses are 1.2 along [1 0 0], 4.1 along [1 2 0] and over 30 along [0 0 1]. The conductivity mass of grains side by side is their harmonic mean, 2.80 mₑ. The Fermi level lies 0.178 eV from the edge, inside the gap, where one parabolic band of free electrons would hold 2.54×10¹⁶ per cm³. The density-of-states mass is therefore (1.00×10¹⁷/2.54×10¹⁶)^(2/3) = 2.49 mₑ.

With four different tenths of the k-points left out of the fit, though never the two at the edges, the conductivity mass is 2.802, 2.802, 2.801 and 2.799. Its largest change, 0.0017 mₑ, is taken as the error from the sampling.

For electrons at 300 K, BoltzTraP2 returned these densities and conductivities, with σ/τ in 10¹⁶ S/(m s):

| Fermi level into the band (eV) | Electrons per cm³ | xx | xy | xz | yy | yz | zz |
| --- | --- | --- | --- | --- | --- | --- | --- |
| −0.289 | 1.24×10¹⁶ | 0.0017 | 0.0002 | 0.0000 | 0.0008 | 0.0000 | 0.0000 |
| −0.269 | 2.69×10¹⁶ | 0.0036 | 0.0005 | 0.0000 | 0.0017 | 0.0000 | 0.0000 |
| −0.249 | 5.84×10¹⁶ | 0.0078 | 0.0011 | 0.0000 | 0.0037 | 0.0000 | 0.0000 |
| −0.229 | 1.27×10¹⁷ | 0.0170 | 0.0024 | 0.0000 | 0.0080 | 0.0000 | 0.0000 |
| −0.209 | 2.74×10¹⁷ | 0.0368 | 0.0053 | 0.0000 | 0.0174 | 0.0000 | 0.0000 |
| −0.189 | 5.95×10¹⁷ | 0.0798 | 0.0114 | 0.0000 | 0.0378 | 0.0001 | 0.0001 |
| −0.169 | 1.29×10¹⁸ | 0.1730 | 0.0247 | 0.0000 | 0.0819 | 0.0001 | 0.0001 |
| −0.149 | 2.79×10¹⁸ | 0.3747 | 0.0534 | 0.0000 | 0.1773 | 0.0003 | 0.0003 |
| −0.129 | 6.05×10¹⁸ | 0.8107 | 0.1155 | −0.0001 | 0.3833 | 0.0007 | 0.0006 |
| −0.109 | 1.31×10¹⁹ | 1.7504 | 0.2490 | −0.0001 | 0.8261 | 0.0015 | 0.0014 |
| −0.089 | 2.82×10¹⁹ | 3.7620 | 0.5339 | −0.0003 | 1.7688 | 0.0032 | 0.0030 |
| −0.069 | 6.05×10¹⁹ | 8.0077 | 1.1305 | −0.0006 | 3.7351 | 0.0067 | 0.0065 |

Between those rows, the 1.0×10¹⁷ electrons per cm³ of a net doping of 10¹⁷ have this σ/τ, in the same unit:

```
    0.013431     0.001915    -0.000001
    0.001915     0.006360     0.000011
   -0.000001     0.000011     0.000011
```

Dividing by ne²/mₑ = 0.2818, also in that unit, gives 1/m in 1/mₑ:

```
    0.04766     0.00680     0.00000
    0.00680     0.02257     0.00004
    0.00000     0.00004     0.00004
```

Its principal masses are 20 along (0.97, 0.25, 0.00), over 30 along [0 1 0] and over 30 along [0 0 1]. The conductivity mass of grains side by side is their harmonic mean, 42.7 mₑ, which says only that the band is flat and its carriers are localised. The Fermi level lies 0.235 eV from the edge, inside the gap, where one parabolic band of free electrons would hold 2.82×10¹⁵ per cm³. The density-of-states mass is therefore (1.00×10¹⁷/2.82×10¹⁵)^(2/3) = 10.8 mₑ.

With four different tenths of the k-points left out of the fit, though never the two at the edges, the conductivity mass is 42.78, 42.73, 42.68 and 42.84. Its largest change, 0.15 mₑ, is taken as the error from the sampling. BoltzTraP2's four fits and sums, for both carriers, took 30 s on 4 CPUs (AMD EPYC).

Hotter carriers reach further from the edge, where a band is no longer a parabola and other valleys begin:

| Carriers | T (K) | Lightest | Middle | Heaviest | Conductivity mass | Density-of-states mass |
| --- | --- | --- | --- | --- | --- | --- |
| holes | 300 | 1.21 | 4.12 | over 30 | 2.80 | 2.49 |
| holes | 600 | 1.30 | 4.53 | over 30 | 3.02 | 2.05 |
| holes | 900 | 1.54 | 5.73 | over 30 | 3.63 | 1.99 |
| electrons | 300 | 20.2 | over 30 | over 30 | over 30 | 10.8 |
| electrons | 600 | over 30 | over 30 | over 30 | over 30 | 10.7 |
| electrons | 900 | over 30 | over 30 | over 30 | over 30 | 9.84 |

### Polarons

A carrier in a polar crystal polarises the ions round it, and drags that cloud along. The coupling comes from the gap between the electronic permittivity ε∞ and the static one ε₀, which were calculated with the infrared response:

```
    3.262     0.135     0.136
    0.135     3.174     0.052
    0.136     0.052     3.098
```

```
    7.790    -0.741     0.004
   -0.741     8.169    -0.327
    0.004    -0.327     6.826
```

For long waves along x, y and z the longitudinal modes are the zeros of ε(ω), and each contributes a part of 1/ε∞ − 1/ε₀, here divided by three for the mean over the directions. The strongest are:

| Wave along | Energy (meV) | Frequency (THz) | Part of 1/ε∞ − 1/ε₀ |
| --- | --- | --- | --- |
| y | 144.7 | 34.98 | 0.0140 |
| x | 141.9 | 34.32 | 0.0138 |
| z | 140.6 | 33.99 | 0.0122 |
| z | 43.6 | 10.55 | 0.0077 |
| z | 125.8 | 30.42 | 0.0060 |
| x | 83.4 | 20.16 | 0.0057 |
| y | 21.0 | 5.08 | 0.0053 |
| x | 20.8 | 5.04 | 0.0048 |
| y | 37.0 | 8.94 | 0.0047 |
| z | 78.1 | 18.88 | 0.0044 |
| y | 82.6 | 19.97 | 0.0043 |
| y | 53.5 | 12.95 | 0.0043 |
| x | 131.3 | 31.76 | 0.0042 |
| y | 35.8 | 8.66 | 0.0034 |
| z | 47.1 | 11.38 | 0.0033 |
| x | 51.5 | 12.44 | 0.0033 |
| z | 42.2 | 10.20 | 0.0030 |
| z | 20.1 | 4.87 | 0.0030 |
| y | 13.9 | 3.35 | 0.0028 |
| x | 37.8 | 9.13 | 0.0027 |
| x | 47.7 | 11.55 | 0.0024 |
| z | 51.3 | 12.41 | 0.0024 |
| y | 116.1 | 28.08 | 0.0023 |
| x | 39.4 | 9.53 | 0.0023 |
| y | 79.1 | 19.13 | 0.0021 |
| y | 47.1 | 11.38 | 0.0020 |
| z | 17.1 | 4.14 | 0.0020 |
| y | 33.1 | 8.01 | 0.0020 |
| z | 77.0 | 18.61 | 0.0017 |
| x | 50.0 | 12.08 | 0.0016 |

All of them add up to 0.1824. They are replaced by the one phonon that a slow carrier would absorb as often, which is 47.7 meV at 300 K.

The electrons have a mass over 30, so they are localised already, and the models of a polaron and a hydrogen-like dopant don't apply to them.

For holes, with their conductivity mass at 300 K, Fröhlich's coupling is α = (1/ε∞ − 1/ε₀) √(m Ry/ħω) = 0.1824 × √(2.80 × 13.606/0.0477) = 5.16. Feynman's model ties the carrier by a spring to a second particle that stands for the cloud, and chooses its two frequencies v and w, in units of ω, to make the energy least. At 0 K they are 4.11 and 2.10, which binds the polaron by 268 meV. At 300 K the free energy is least for 6.79 and 2.74. The length √(ħ/mω) is 7.6 Å, so the radius is 7.6 × √(3v/(2(v² − w²))) = 3.9 Å. That is under 5 Å, no more than a few bonds, so the continuum fails: its binding isn't to be believed, and its mass and mobility aren't given. Such a carrier is likely to trap itself on one site and move by hopping.

| Carriers | T (K) | Phonon (meV) | α | v | w | Radius (Å) |
| --- | --- | --- | --- | --- | --- | --- |
| holes | 300 | 47.7 | 5.16 | 6.79 | 2.74 | 3.9 |
| holes | 600 | 53.2 | 4.88 | 9.48 | 5.02 | 3.4 |
| holes | 900 | 54.4 | 4.82 | 12.60 | 7.60 | 3.1 |

The model takes one round, parabolic band, with its mass at 300 K in every row, and one phonon, and leaves out the short-range pull of the lattice, which can trap a carrier even where the radius is large.

### The undoped crystal, and its dopants

A band holds carriers as N = 2(m kT/2πħ²)^(3/2) levels at its edge would, with m the density-of-states mass above. Heat then excites nᵢ = √(N_c N_v) exp(−E_g/2kT) of each kind. The gap is 2.619 eV, as these bands have it, and is kept at its value for atoms at rest.

| T (K) | N_c (per cm³) | N_v (per cm³) | E_g/2kT | nᵢ (per cm³) | Fermi level above the valence top (eV) |
| --- | --- | --- | --- | --- | --- |
| 300 | 8.90×10²⁰ | 9.86×10¹⁹ | 50.65 | 0.0297 | 1.281 |
| 600 | 2.50×10²¹ | 2.08×10²⁰ | 25.33 | 7.22×10⁹ | 1.245 |
| 900 | 4.03×10²¹ | 3.65×10²⁰ | 16.88 | 5.63×10¹³ | 1.216 |

A singly charged acceptor that kept the band's shape would hold one of its holes as a hydrogen atom does. With the mean static permittivity of 7.595, it is bound by 13.606 eV × 2.80/7.595² = 661 meV, at a radius of 0.529 Å × 7.595/2.80 = 1.4 Å. That is under 5 Å, too small for this picture, so the real level depends on the dopant and is likely to be deep.

Doping fills the band, which moves the absorption edge up once the Fermi level is inside it, and the free carriers reflect light below their plasma energy ħ√((σ/τ)/(ε_vac ε∞)), where ε_vac is the vacuum's permittivity. Carriers with a mass over 3 are left out. With a mean ε∞ of 3.18, at 300 K:

| Carriers | Per cm³ | Fermi level into the band (eV) | Mean σ/τ (10¹⁶ S/(m s)) | Plasma energy (eV) |
| --- | --- | --- | --- | --- |
| holes | 10¹⁸ | −0.119 | 1.01 | 0.0124 |
| holes | 10¹⁹ | −0.058 | 10.1 | 0.0393 |
| holes | 10²⁰ | +0.014 | 99.5 | 0.124 |
| holes | 10²¹ | +0.213 | 773 | 0.345 |

### Limits

A mass's error bar is its largest change when a tenth of the k-points is left out of the fit. That covers the sampling alone, and not the functional or the model. Along [1 2 0] and [0 0 1] the holes' mass is over 3, so their motion that way would be by hopping, and band transport's values along it aren't to be believed. Any open shell's filling is the one in which the run settled, and wasn't compared with others. No Boltzmann mobility is given. Moments that heat has disordered would scatter the carriers and change their bands, which this calculation leaves out. Whether the crystal can be doped is a question for its defects.
